# Infrared spectrum and reflectivity: RbXeF3, polymorph S2

The nominal charges in RbXeF3 are Rb +1, Xe +2 and F -1.

## The lines

A vibration absorbs infrared light if it moves charge. Its dipole p is the sum over the atoms of the Born charge times the mass-weighted eigenvector over the root of the mass. The modes are from r²SCAN+rVV10 and the Born charges from r²SCAN, both in our DFT code. A line's strength, averaged over directions, is 974.88 |p|² in km/mol of cells, with p in e/√amu. For the strongest, at 463 cm⁻¹ (B2u), that is 974.88 × 2.35435 = 2295.2 km/mol, or 573.8 for each of the cell's 4 formula units.

| cm⁻¹ | µm | Symmetry | Strength (km/mol per formula unit) | Share of all (%) | Share along x, y, z (%) | Kinetic energy and motion |
| --- | --- | --- | --- | --- | --- | --- |
| 29.1 | 344.0 | B3u (∥ a) | 0.0079 | 0.0 | 100 0 0 | Rb 46%, Xe 34%, F 20% |
| 31.4 | 318.7 | B2u (∥ b) | 0.168 | 0.0 | 0 100 0 | Rb 46%, Xe 31%, F 23% |
| 51.9 | 192.8 | B1u (∥ c) | 0.302 | 0.0 | 0 0 100 | Xe 42%, Rb 40%, F 18% |
| 57.7 | 173.3 | B3u (∥ a) | 0.0552 | 0.0 | 100 0 0 | Xe 77%, F 15%; shifts XeF₂ groups |
| 64.7 | 154.6 | B2u (∥ b) | 0.782 | 0.1 | 0 100 0 | Xe 64%, F 25%; shifts XeF₂ groups |
| 68.5 | 145.9 | B1u (∥ c) | 2.18 | 0.2 | 0 0 100 | Xe 79%; shifts XeF₂ groups |
| 83.3 | 120.1 | B3u (∥ a) | 0.607 | 0.1 | 100 0 0 | Rb 96% |
| 96.0 | 104.2 | B2u (∥ b) | 8.88 | 0.9 | 0 100 0 | F 65%, Rb 32% |
| 99.9 | 100.1 | B1u (∥ c) | 3.51 | 0.4 | 0 0 100 | Rb 95% |
| 102.7 | 97.4 | B2u (∥ b) | 0.0006 | 0.0 | 0 100 0 | Rb 59%, F 36% |
| 113.4 | 88.2 | B2u (∥ b) | 9.85 | 1.0 | 0 100 0 | F 94%; turns XeF₂ groups |
| 155.1 | 64.5 | B2u (∥ b) | 54.6 | 5.7 | 0 100 0 | F 90% |
| 164.3 | 60.8 | B1u (∥ c) | 133 | 13.9 | 0 0 100 | F 77%, Rb 17% |
| 173.8 | 57.5 | B3u (∥ a) | 75.1 | 7.8 | 100 0 0 | F 81%, Rb 19% |
| 199.1 | 50.2 | B2u (∥ b) | 31.7 | 3.3 | 0 100 0 | F 93% |
| 199.8 | 50.1 | B3u (∥ a) | 54.2 | 5.6 | 100 0 0 | F 78%, Xe 22% |
| 215.6 | 46.4 | B3u (∥ a) | 0.507 | 0.1 | 100 0 0 | F 85% |
| 236.9 | 42.2 | B1u (∥ c) | 2.33 | 0.2 | 0 0 100 | F 87%; bends XeF₂ groups |
| 247.9 | 40.3 | B1u (∥ c) | 1.10 | 0.1 | 0 0 100 | F 89%; bends XeF₂ groups |
| 272.4 | 36.7 | B1u (∥ c) | 2.69 | 0.3 | 0 0 100 | F 95% |
| 462.8 | 21.6 | B2u (∥ b) | 574 | 59.7 | 0 100 0 | F 77%, Xe 23%; stretches Xe–F out of phase |
| 478.7 | 20.9 | B1u (∥ c) | 4.37 | 0.5 | 0 0 100 | F 100%; stretches Xe–F symmetrically |
| 491.3 | 20.4 | B2u (∥ b) | 1.76 | 0.2 | 0 100 0 | F 76%, Xe 24%; stretches Xe–F out of phase |
| 507.4 | 19.7 | B1u (∥ c) | 0.0397 | 0.0 | 0 0 100 | F 100%; stretches Xe–F symmetrically |

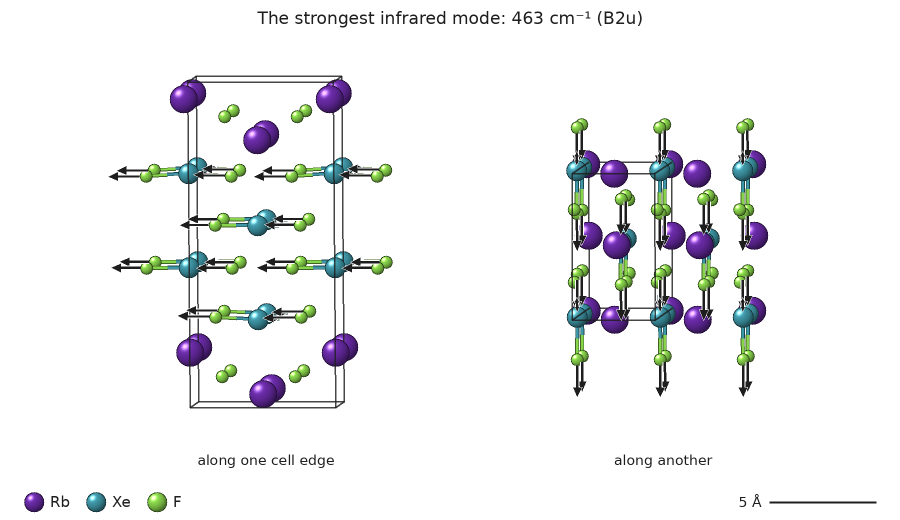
The strongest infrared mode of polymorph S2 of RbXeF3, at 463 cm⁻¹ (B2u). Its kinetic energy and motion: F 77%, Xe 23%; stretches Xe–F out of phase. The arrows give the atoms' displacements, much enlarged and seen along two edges of the cell. Those under 15% of the largest are left out.

## The spectrum

A line's oscillator tensor is S(αβ) = 4π(e²/4πε₀) p(α) p(β)/V, with e²/4πε₀ = 14.400 eV Å and V = 410.59 Å³, times 521.47² to put it in cm⁻². With ε∞, from the permittivity's run, in the last row:

| cm⁻¹ | S xx | yy | zz | yz | xz | xy |
| --- | --- | --- | --- | --- | --- | --- |
| 29.1 | 4 | 0 | 0 | 0 | 0 | 0 |
| 31.4 | 0 | 83 | 0 | 0 | 0 | 0 |
| 51.9 | 0 | 0 | 149 | 0 | 0 | 0 |
| 57.7 | 27 | 0 | 0 | 0 | 0 | 0 |
| 64.7 | 0 | 384 | 0 | 0 | 0 | 0 |
| 68.5 | 0 | 0 | 1074 | 0 | 0 | 0 |
| 83.3 | 298 | 0 | 0 | 0 | 0 | 0 |
| 96.0 | 0 | 4367 | 0 | 0 | 0 | 0 |
| 99.9 | 0 | 0 | 1727 | 0 | 0 | 0 |
| 102.7 | 0 | 0 | 0 | 0 | 0 | 0 |
| 113.4 | 0 | 4845 | 0 | 0 | 0 | 0 |
| 155.1 | 0 | 26863 | 0 | 0 | 0 | 0 |
| 164.3 | 0 | 0 | 65567 | 0 | 0 | 0 |
| 173.8 | 36938 | 0 | 0 | 0 | 0 | 0 |
| 199.1 | 0 | 15575 | 0 | 0 | 0 | 0 |
| 199.8 | 26640 | 0 | 0 | 0 | 0 | 0 |
| 215.6 | 249 | 0 | 0 | 0 | 0 | 0 |
| 236.9 | 0 | 0 | 1146 | 0 | 0 | 0 |
| 247.9 | 0 | 0 | 539 | 0 | 0 | 0 |
| 272.4 | 0 | 0 | 1325 | 0 | 0 | 0 |
| 462.8 | 0 | 282151 | 0 | 0 | 0 | 0 |
| 478.7 | 0 | 0 | 2150 | 0 | 0 | 0 |
| 491.3 | 0 | 865 | 0 | 0 | 0 | 0 |
| 507.4 | 0 | 0 | 20 | 0 | 0 | 0 |
| ε∞ | 2.215 | 3.053 | 2.326 | 0.000 | 0.000 | 0.000 |

Each line is a damped oscillator, which adds S/(ω₀² − ω² − iγω) to ε∞. A harmonic calculation gives no γ, so for drawing and tabulating the curves it is set to 3 cm⁻¹ plus 2% of ω₀, which is a setting and not a result. The peaks' heights rest on that, and their areas don't. With the complex index N = √ε, the reflectivity at normal incidence is |(N − 1)/(N + 1)|² and the absorption coefficient is 4πω Im N, with ω in cm⁻¹. Where a line is strong enough for its longitudinal frequency to lie well above it compared with the damping, the real part of the permittivity along its polarisation is negative over much of the range between the two, so light of that polarisation is strongly reflected there (a reststrahlen band), with a peak reflectivity that depends on the assumed damping.

| cm⁻¹ | ε xx (real, imaginary) | ε yy (real, imaginary) | ε zz (real, imaginary) | Reflectivity along x, y, z (%) | Mean absorption (cm⁻¹) |
| --- | --- | --- | --- | --- | --- |
| 8 | 4.17, 0.00 | 6.93, 0.01 | 5.28, 0.01 | 11.7 20.2 15.5 | 0.152 |
| 16 | 4.19, 0.01 | 6.98, 0.02 | 5.31, 0.02 | 11.8 20.3 15.6 | 0.670 |
| 24 | 4.21, 0.01 | 7.12, 0.07 | 5.38, 0.03 | 11.9 20.7 15.8 | 2.18 |
| 32 | 4.22, 0.02 | 6.80, 0.68 | 5.48, 0.04 | 11.9 20.0 16.1 | 19.3 |
| 40 | 4.27, 0.02 | 7.01, 0.08 | 5.65, 0.07 | 12.1 20.4 16.6 | 5.92 |
| 48 | 4.34, 0.03 | 7.27, 0.09 | 6.02, 0.23 | 12.3 21.1 17.7 | 14.2 |
| 56 | 4.44, 0.10 | 7.63, 0.16 | 5.79, 0.29 | 12.7 21.9 17.1 | 26.6 |
| 64 | 4.45, 0.05 | 7.97, 1.38 | 6.91, 0.77 | 12.7 23.2 20.3 | 108 |
| 72 | 4.61, 0.07 | 7.62, 0.28 | 4.14, 1.10 | 13.3 21.9 12.5 | 101 |
| 80 | 4.93, 0.31 | 8.49, 0.35 | 5.40, 0.26 | 14.4 23.9 15.9 | 62.1 |
| 88 | 4.39, 0.21 | 10.12, 0.98 | 6.16, 0.29 | 12.6 27.4 18.1 | 96.5 |
| 96 | 4.72, 0.10 | 7.80, 9.52 | 7.44, 1.18 | 13.7 35.5 21.9 | 700 |
| 104 | 4.96, 0.10 | 6.70, 1.50 | 4.76, 1.09 | 14.5 20.3 14.5 | 244 |
| 112 | 5.23, 0.12 | 9.39, 6.83 | 6.12, 0.37 | 15.3 32.1 18.1 | 542 |
| 120 | 5.56, 0.15 | 4.30, 1.43 | 7.07, 0.37 | 16.4 13.6 20.6 | 222 |
| 128 | 5.98, 0.21 | 6.65, 0.70 | 8.17, 0.50 | 17.6 19.6 23.2 | 141 |
| 136 | 6.58, 0.29 | 8.61, 0.89 | 9.74, 0.79 | 19.3 24.3 26.6 | 191 |
| 144 | 7.45, 0.46 | 11.88, 2.14 | 12.41, 1.49 | 21.6 30.8 31.3 | 364 |
| 152 | 8.89, 0.81 | 19.14, 14.22 | 18.06, 3.89 | 24.9 45.6 39.0 | 1352 |
| 160 | 11.71, 1.87 | -7.44, 8.01 | 33.07, 22.01 | 30.4 63.7 54.3 | 3437 |
| 168 | 18.83, 8.15 | -0.72, 1.68 | -28.46, 26.74 | 41.6 31.0 79.4 | 5529 |
| 176 | -9.97, 22.47 | 2.08, 0.88 | -13.03, 4.29 | 65.1 5.0 85.2 | 5980 |
| 184 | -2.70, 3.87 | 4.06, 0.92 | -6.98, 1.58 | 48.0 12.0 86.4 | 3708 |
| 192 | 4.18, 4.22 | 6.74, 2.42 | -4.20, 0.81 | 21.3 21.5 86.1 | 2780 |
| 200 | -2.57, 19.47 | -0.03, 10.62 | -2.62, 0.50 | 55.9 43.3 84.6 | 6087 |
| 208 | -7.22, 3.23 | -0.69, 1.61 | -1.59, 0.34 | 76.7 30.7 81.5 | 4465 |
| 216 | -3.80, 1.19 | 1.16, 0.56 | -0.86, 0.26 | 78.4 1.7 74.5 | 2861 |
| 224 | -2.23, 0.55 | 2.06, 0.30 | -0.27, 0.24 | 80.1 3.4 52.7 | 2037 |
| 232 | -1.27, 0.33 | 2.61, 0.20 | 0.28, 0.40 | 77.9 5.6 9.2 | 1480 |
| 240 | -0.65, 0.22 | 2.99, 0.15 | 0.03, 0.55 | 72.3 7.2 17.9 | 1378 |
| 248 | -0.21, 0.16 | 3.29, 0.13 | 0.29, 0.44 | 58.6 8.4 8.7 | 901 |
| 256 | 0.12, 0.12 | 3.53, 0.11 | 0.51, 0.19 | 21.2 9.3 3.1 | 341 |
| 264 | 0.37, 0.10 | 3.74, 0.10 | 0.85, 0.20 | 5.8 10.1 0.5 | 237 |
| 272 | 0.58, 0.08 | 3.93, 0.09 | 0.86, 0.64 | 1.9 10.8 2.6 | 455 |
| 280 | 0.75, 0.06 | 4.10, 0.09 | 0.70, 0.19 | 0.6 11.5 1.1 | 202 |
| 288 | 0.89, 0.05 | 4.26, 0.09 | 0.92, 0.08 | 0.1 12.1 0.1 | 114 |
| 296 | 1.00, 0.05 | 4.41, 0.09 | 1.07, 0.06 | 0.0 12.6 0.0 | 89.6 |
| 304 | 1.11, 0.04 | 4.57, 0.10 | 1.19, 0.04 | 0.1 13.1 0.2 | 78.1 |
| 312 | 1.19, 0.03 | 4.72, 0.10 | 1.28, 0.04 | 0.2 13.7 0.4 | 71.8 |
| 320 | 1.27, 0.03 | 4.88, 0.11 | 1.36, 0.03 | 0.4 14.2 0.6 | 68.4 |
| 328 | 1.34, 0.03 | 5.05, 0.12 | 1.43, 0.03 | 0.5 14.8 0.8 | 67.0 |
| 336 | 1.40, 0.02 | 5.23, 0.13 | 1.49, 0.02 | 0.7 15.3 1.0 | 67.4 |
| 344 | 1.45, 0.02 | 5.42, 0.14 | 1.54, 0.02 | 0.9 15.9 1.2 | 69.4 |
| 352 | 1.50, 0.02 | 5.64, 0.16 | 1.59, 0.02 | 1.0 16.6 1.3 | 73.0 |
| 360 | 1.54, 0.02 | 5.88, 0.19 | 1.64, 0.02 | 1.2 17.3 1.5 | 78.4 |
| 368 | 1.58, 0.02 | 6.15, 0.22 | 1.68, 0.02 | 1.3 18.1 1.7 | 86.1 |
| 376 | 1.62, 0.01 | 6.46, 0.25 | 1.72, 0.02 | 1.4 19.0 1.8 | 96.6 |
| 384 | 1.65, 0.01 | 6.84, 0.31 | 1.75, 0.01 | 1.5 20.0 1.9 | 111 |
| 392 | 1.68, 0.01 | 7.28, 0.38 | 1.78, 0.01 | 1.7 21.1 2.1 | 130 |
| 400 | 1.70, 0.01 | 7.83, 0.48 | 1.81, 0.01 | 1.8 22.5 2.2 | 157 |
| 408 | 1.73, 0.01 | 8.54, 0.62 | 1.84, 0.01 | 1.9 24.1 2.3 | 196 |
| 416 | 1.75, 0.01 | 9.46, 0.84 | 1.87, 0.01 | 1.9 26.1 2.4 | 253 |
| 424 | 1.77, 0.01 | 10.74, 1.22 | 1.90, 0.01 | 2.0 28.5 2.5 | 343 |
| 432 | 1.79, 0.01 | 12.61, 1.90 | 1.92, 0.01 | 2.1 31.8 2.6 | 498 |
| 440 | 1.81, 0.01 | 15.58, 3.36 | 1.95, 0.02 | 2.2 36.2 2.7 | 797 |
| 448 | 1.83, 0.01 | 20.71, 7.30 | 1.98, 0.02 | 2.2 42.6 2.9 | 1503 |
| 456 | 1.85, 0.01 | 27.87, 22.38 | 2.02, 0.03 | 2.3 53.0 3.0 | 3816 |
| 464 | 1.86, 0.01 | -6.41, 47.85 | 2.08, 0.06 | 2.4 68.7 3.3 | 10209 |
| 472 | 1.87, 0.01 | -19.78, 15.25 | 2.14, 0.17 | 2.4 77.9 3.6 | 9473 |
| 480 | 1.89, 0.01 | -12.53, 5.63 | 1.90, 0.35 | 2.5 80.9 2.9 | 7543 |
| 488 | 1.90, 0.01 | -8.23, 2.88 | 1.82, 0.12 | 2.5 81.5 2.3 | 6043 |
| 496 | 1.91, 0.00 | -5.81, 1.73 | 1.89, 0.05 | 2.6 81.7 2.5 | 5099 |
| 504 | 1.92, 0.00 | -4.15, 1.10 | 1.93, 0.03 | 2.6 81.6 2.7 | 4363 |
| 512 | 1.93, 0.00 | -2.99, 0.77 | 1.96, 0.02 | 2.7 80.5 2.8 | 3758 |
| 520 | 1.94, 0.00 | -2.15, 0.57 | 1.98, 0.01 | 2.7 78.6 2.9 | 3232 |
| 528 | 1.95, 0.00 | -1.50, 0.44 | 2.00, 0.01 | 2.7 75.7 2.9 | 2749 |
| 536 | 1.96, 0.00 | -0.99, 0.35 | 2.01, 0.01 | 2.8 71.2 3.0 | 2282 |
| 544 | 1.97, 0.00 | -0.59, 0.28 | 2.03, 0.01 | 2.8 64.1 3.1 | 1800 |
| 552 | 1.98, 0.00 | -0.25, 0.24 | 2.04, 0.01 | 2.9 51.2 3.1 | 1264 |
| 560 | 1.99, 0.00 | 0.03, 0.20 | 2.05, 0.01 | 2.9 27.3 3.2 | 685 |
| 568 | 1.99, 0.00 | 0.27, 0.17 | 2.06, 0.00 | 2.9 9.5 3.2 | 375 |
| 576 | 2.00, 0.00 | 0.48, 0.15 | 2.07, 0.00 | 2.9 3.4 3.2 | 258 |
| 584 | 2.01, 0.00 | 0.66, 0.13 | 2.08, 0.00 | 3.0 1.2 3.3 | 197 |
| 592 | 2.01, 0.00 | 0.82, 0.11 | 2.09, 0.00 | 3.0 0.3 3.3 | 159 |
| 600 | 2.02, 0.00 | 0.96, 0.10 | 2.09, 0.00 | 3.0 0.1 3.3 | 133 |
| 608 | 2.02, 0.00 | 1.08, 0.09 | 2.10, 0.00 | 3.0 0.1 3.4 | 114 |
| 616 | 2.03, 0.00 | 1.19, 0.08 | 2.11, 0.00 | 3.1 0.2 3.4 | 98.8 |
| 624 | 2.03, 0.00 | 1.30, 0.07 | 2.11, 0.00 | 3.1 0.4 3.4 | 87.2 |
| 632 | 2.04, 0.00 | 1.39, 0.07 | 2.12, 0.00 | 3.1 0.7 3.5 | 77.7 |
| 640 | 2.04, 0.00 | 1.47, 0.06 | 2.13, 0.00 | 3.1 0.9 3.5 | 70.0 |
| 648 | 2.05, 0.00 | 1.55, 0.05 | 2.13, 0.00 | 3.1 1.2 3.5 | 63.4 |

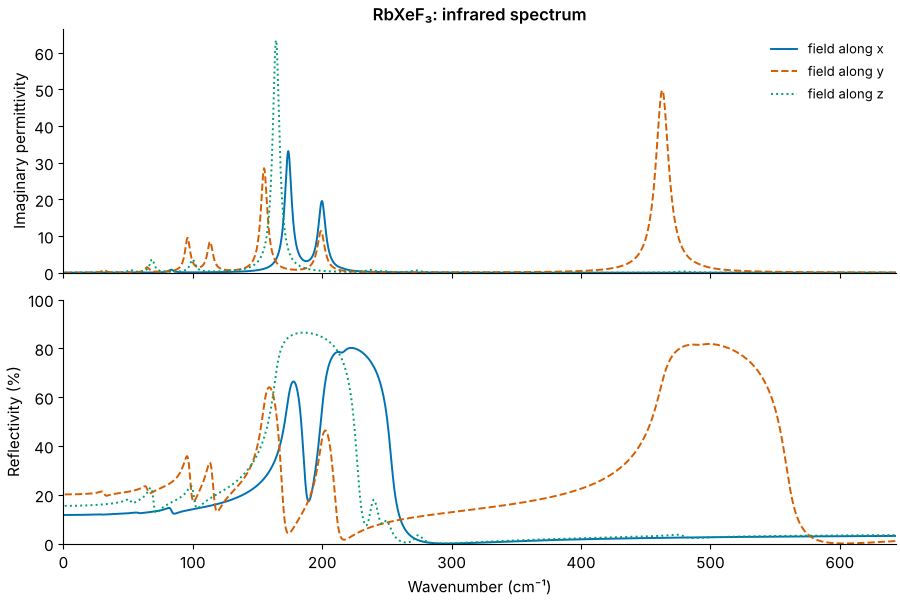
The imaginary permittivity (top) and the reflectivity at normal incidence (bottom) of polymorph S2 of RbXeF3, for light polarised along each Cartesian axis. Each line has an assumed width of 3 cm⁻¹ plus 2% of its frequency.

Without damping, the widest bands of negative permittivity are 200–253 cm⁻¹ along x; 492–559 cm⁻¹ along y; 165–227 cm⁻¹ along z. The widest bands were found on a grid that stops at some weak modes' narrow breaks and steps over others; with no break under 0.5 cm⁻¹ ending one, the widest is 463–559 cm⁻¹ along y; only bands with an end that moves by over 3% are named, and only for this ordering.

## Error bars

The whole strength is 962 ± 32 km/mol per formula unit. Worked out again, it changes by 31.1 with the Born charges raised by the program's estimate of their error. With the field's response in HSE06 instead it is 1000 km/mol per formula unit, which the error bar leaves out.

The error bars are numerical, and rounded up. They leave out the functional's own error, which is usually the larger, and all effects of temperature.

## Limits

Widths are assumed. Overtones, combinations, free carriers and the shifts that a powder's grains cause are left out.
